# Inelastic neutron scattering: CsRbZn3AuH9, polymorph S15

The nominal charges in CsRbZn3AuH9 are Cs +1, Rb +1, Zn +2, Au +1 and H -1.

The phonons here are calculated in the learned interatomic potential that was used for the structure search.

A neutron that creates a phonon loses that phonon's energy, so the scattering at each momentum transfer Q maps the spectrum. For one mode of angular frequency ω and eigenvector e, the strength is |Σ b·exp(−Q·U·Q/2)·(Q·e)/√m|²·(n + 1)·ħ/(2ω). Σ runs over the primitive cell's N atoms, b is the natural element's coherent scattering length in pymatgen's table, U the atom's mean square displacement, m its mass and n the mode's occupation. The dynamical matrix is taken at Q with the atoms' positions in its phases, so e already holds the phase factor through which the atoms interfere. S(Q, E) is the sum of the strengths in an energy bin, averaged over the directions of Q, and divided by N and by the bin's width. Modes under 0.1 THz are left out.

## Polymorph S15

The phonons are the learned potential's, from a supercell of 2580 atoms. In each of 40 shells of Q, 0.25 1/Å thick, 100 vectors were drawn at random. The table gives S(Q, E) in thousandths of fm² per meV and atom, averaged over ranges of Q in 1/Å. Empty rows are skipped. Below the optical modes the scattering comes from few of the vectors, and is the least sure. Warming fills the low modes, but its thermal factor also weakens every one-phonon line, so the warm spectrum can lie under the cold one at high energies.

| Energy (meV) | 20 K, Q 0 to 2 | 20 K, Q 2 to 4 | 20 K, Q 4 to 6 | 20 K, Q 6 to 8 | 20 K, Q 8 to 10 | 300 K, Q 2 to 10 |
| --- | --- | --- | --- | --- | --- | --- |
| 0.0 to 2.6 | 4.1 | 35.8 | 47.3 | 76.1 | 128.8 | 244.3 |
| 2.6 to 5.2 | 10.8 | 74.6 | 131.2 | 211.0 | 290.7 | 367.2 |
| 5.2 to 7.8 | 10.0 | 55.7 | 104.0 | 172.6 | 229.3 | 191.6 |
| 7.8 to 10.4 | 7.4 | 45.5 | 80.6 | 130.1 | 179.7 | 123.5 |
| 10.4 to 13.0 | 14.0 | 62.5 | 62.4 | 76.0 | 95.5 | 61.4 |
| 13.0 to 15.6 | 6.2 | 18.8 | 18.4 | 26.1 | 32.4 | 20.0 |
| 15.6 to 18.1 | 9.4 | 31.7 | 33.3 | 53.8 | 67.4 | 35.2 |
| 18.1 to 20.7 | 12.8 | 48.9 | 35.3 | 21.4 | 16.6 | 15.2 |
| 20.7 to 23.3 | 1.6 | 9.1 | 16.1 | 29.8 | 41.6 | 16.8 |
| 23.3 to 25.9 | 7.0 | 22.0 | 24.5 | 40.8 | 49.1 | 20.2 |
| 25.9 to 28.5 | 8.0 | 30.8 | 24.5 | 13.2 | 6.1 | 8.2 |
| 28.5 to 31.1 | 8.7 | 31.0 | 22.8 | 11.4 | 4.6 | 6.7 |
| 31.1 to 33.7 | 2.6 | 9.9 | 6.4 | 6.5 | 4.3 | 2.4 |
| 33.7 to 36.3 | 10.3 | 34.9 | 27.5 | 17.5 | 9.8 | 8.6 |
| 36.3 to 38.9 | 6.1 | 22.0 | 19.8 | 12.8 | 7.0 | 5.5 |
| 38.9 to 41.5 | 1.6 | 8.5 | 14.6 | 11.6 | 6.9 | 3.9 |
| 41.5 to 44.1 | 6.0 | 26.5 | 37.1 | 32.0 | 18.8 | 11.4 |
| 44.1 to 46.7 | 3.3 | 16.2 | 24.8 | 22.2 | 11.9 | 7.3 |
| 46.7 to 49.2 | 2.0 | 17.5 | 27.6 | 22.0 | 13.4 | 7.7 |
| 49.2 to 51.8 | 1.8 | 15.8 | 25.6 | 21.8 | 13.8 | 8.0 |
| 51.8 to 54.4 | 2.1 | 13.5 | 22.0 | 20.5 | 14.0 | 7.0 |
| 54.4 to 57.0 | 1.4 | 12.1 | 21.9 | 18.1 | 9.0 | 4.9 |
| 57.0 to 59.6 | 2.1 | 14.8 | 26.6 | 24.5 | 14.4 | 7.2 |
| 59.6 to 62.2 | 1.1 | 7.9 | 14.2 | 12.4 | 8.3 | 4.0 |
| 62.2 to 64.8 | 1.2 | 7.9 | 15.5 | 14.4 | 8.2 | 4.3 |
| 64.8 to 67.4 | 2.6 | 15.1 | 25.9 | 26.5 | 17.2 | 8.7 |
| 67.4 to 70.0 | 1.4 | 7.4 | 11.6 | 12.8 | 7.8 | 4.4 |
| 70.0 to 72.6 | 2.9 | 16.8 | 32.9 | 30.8 | 21.2 | 10.8 |
| 72.6 to 75.2 | 2.3 | 14.5 | 26.7 | 25.6 | 18.0 | 9.3 |
| 75.2 to 77.8 | 2.1 | 12.1 | 21.6 | 22.8 | 17.1 | 9.0 |
| 77.8 to 80.3 | 4.1 | 21.7 | 39.8 | 41.4 | 30.3 | 16.5 |
| 80.3 to 82.9 | 2.4 | 12.7 | 23.6 | 23.1 | 18.2 | 9.9 |
| 82.9 to 85.5 | 1.5 | 8.0 | 14.8 | 16.0 | 12.0 | 6.0 |
| 85.5 to 88.1 | 0.9 | 4.2 | 6.9 | 7.5 | 6.1 | 3.3 |
| 88.1 to 90.7 | 1.8 | 9.0 | 15.3 | 16.7 | 13.6 | 6.7 |
| 90.7 to 93.3 | 2.5 | 12.1 | 22.0 | 22.9 | 17.0 | 9.1 |
| 101.1 to 103.7 | 1.9 | 8.9 | 16.2 | 15.9 | 13.0 | 6.0 |
| 103.7 to 106.3 | 1.7 | 8.8 | 15.3 | 16.8 | 14.0 | 6.4 |
| 127.0 to 129.6 | 0.9 | 5.9 | 11.4 | 14.4 | 11.6 | 5.2 |
| 129.6 to 132.2 | 1.3 | 7.1 | 13.9 | 17.4 | 14.1 | 6.3 |
| 132.2 to 134.8 | 0.1 | 0.9 | 1.9 | 2.4 | 2.0 | 0.8 |
| 137.4 to 140.0 | 0.5 | 2.7 | 5.6 | 7.0 | 6.0 | 2.5 |
| 140.0 to 142.5 | 1.4 | 7.5 | 15.3 | 19.2 | 16.5 | 6.5 |
| 142.5 to 145.1 | 0.5 | 2.5 | 4.8 | 6.2 | 5.2 | 2.2 |
| 145.1 to 147.7 | 0.5 | 2.7 | 5.0 | 7.5 | 6.5 | 2.6 |
| 147.7 to 150.3 | 1.1 | 6.0 | 12.3 | 16.2 | 14.4 | 6.1 |
| 150.3 to 152.9 | 0.6 | 3.4 | 7.0 | 8.5 | 7.2 | 3.2 |
| 158.1 to 160.7 | 0.6 | 3.5 | 6.7 | 7.9 | 7.8 | 3.3 |
| 160.7 to 163.3 | 1.3 | 7.3 | 14.1 | 15.6 | 16.9 | 6.7 |
| 163.3 to 165.9 | 0.3 | 1.4 | 3.0 | 3.4 | 3.7 | 1.4 |
| 186.6 to 189.2 | 0.1 | 0.4 | 1.0 | 1.0 | 0.9 | 0.4 |
| 189.2 to 191.8 | 0.9 | 4.7 | 9.6 | 12.3 | 12.0 | 4.4 |
| 191.8 to 194.4 | 1.1 | 7.1 | 13.1 | 17.6 | 15.9 | 6.1 |
| 194.4 to 197.0 | 1.3 | 7.1 | 15.3 | 17.4 | 16.7 | 6.4 |
| 197.0 to 199.6 | 0.7 | 4.3 | 8.9 | 10.8 | 9.3 | 3.7 |
| 199.6 to 202.2 | 0.4 | 2.2 | 4.5 | 4.9 | 4.9 | 1.3 |
| 202.2 to 204.7 | 0.4 | 2.2 | 4.2 | 5.0 | 4.0 | 1.4 |
| 212.5 to 215.1 | 0.8 | 4.2 | 8.0 | 9.1 | 8.0 | 2.7 |
| 215.1 to 217.7 | 0.8 | 4.2 | 8.2 | 9.2 | 8.2 | 3.0 |
| 528.7 to 531.3 | 0.0 | 0.8 | 1.5 | 0.7 | 0.1 | 0.2 |
| 531.3 to 533.9 | 0.2 | 3.3 | 6.3 | 2.9 | 0.5 | 0.6 |

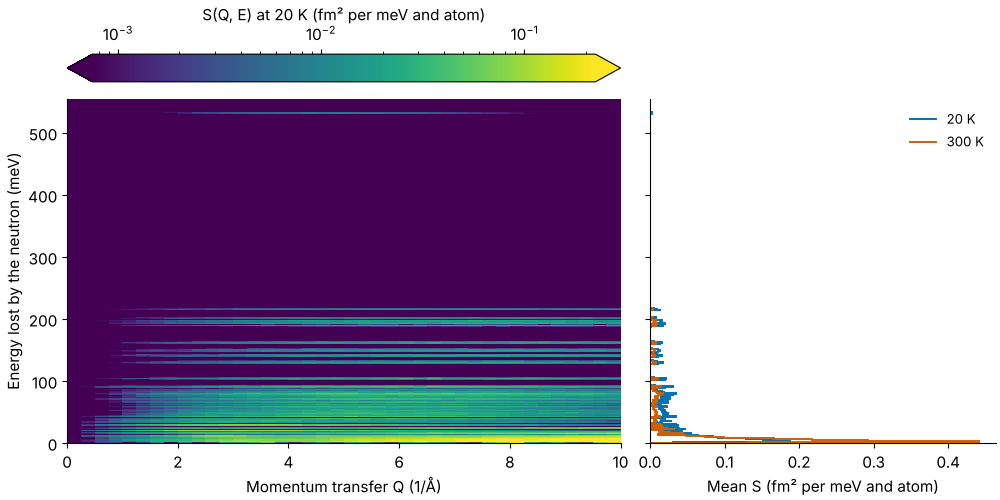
The coherent one-phonon scattering by a powder of S15 at 20 K (left, on a logarithmic scale), and its mean over Q from 2 to 10 1/Å at two temperatures (right). The speckle comes from sampling 100 vectors in each shell of Q.

These are the peaks of the mean spectrum at 20 K. A peak is a bin, 1.30 meV wide, that stands over three combined standard errors above the dip between it and any higher one. The search starts after the first bin that lies wholly above 0.1 THz, and at most the ten highest are listed.

| Energy (meV) | THz | S (fm² per meV and atom) | Standard error of S over ten batches of directions |
| --- | --- | --- | --- |
| 3.2 | 0.78 | 0.1882 | ±0.0027 |
| 16.2 | 3.92 | 0.0549 | ±0.0008 |
| 20.1 | 4.86 | 0.0435 | ±0.0011 |
| 22.7 | 5.48 | 0.0483 | ±0.0008 |
| 27.9 | 6.74 | 0.0373 | ±0.0008 |
| 30.5 | 7.36 | 0.0349 | ±0.0004 |
| 35.6 | 8.62 | 0.0290 | ±0.0006 |
| 43.4 | 10.50 | 0.0347 | ±0.0007 |
| 79.7 | 19.27 | 0.0352 | ±0.0005 |
| 91.4 | 22.09 | 0.0303 | ±0.0007 |

## Limits

As a test, six supercells were drawn from the harmonic phonons' own distribution of displacements, with zero-point motion. This is the rms force that the harmonic constants miss in them, as a share of the whole, at the first of 100, 300 and 600 K where it passes 40%. The test's supercell is smaller than the phonons', and has harmonic constants of its own. A large share need not shift an element's mean frequency much.

| T (K) | All atoms of S15 | H | Zn | Rb | Cs | Au |
| --- | --- | --- | --- | --- | --- | --- |
| 100 | 75% | 78% | 43% | 44% | 43% | 45% |

The bars cover the sampling alone. Incoherent scattering, absorption, scattering by several phonons and the modes' widths are left out, as is which Q and E an instrument can reach. For these phonons DFT's structure of S15 was relaxed afresh in the learned potential, which changed it by 0.2% in volume and up to 0.32 Å in an atom's place. The phonons are those of the result, which can differ from the search's structure too. In S15 75% of the rms force at 100 K isn't harmonic, so its values at that temperature and above are rough. No separate long-range electric term is added to the phonons, so the splitting of longitudinal from transverse optical modes is missing at Γ and rough near it. Ordinary hydrogen scatters mostly incoherently, so a measured spectrum would follow its own motion instead.
